# Powder patterns and thermal motion: Ce3Sc5Al8O24, polymorph F1

DFT here is VASP in r²SCAN+rVV10.

The nominal charges in Ce3Sc5Al8O24 are Ce +3, Sc +3, Al +3 and O -2.

The phonons here are calculated in the learned interatomic potential that was used for the structure search.

A powder pattern is how a laboratory would recognise the phase. The lines' places follow from the cell by Bragg's law, λ = 2d sin θ, and their strengths from the structure factor F = Σ f·exp(−2π² g·U·g)·exp(2πi g·r), summed over the atoms. Here g is the reciprocal vector of length 1/d, r an atom's place, U its tensor of mean square displacements, and f its scattering strength. For X-rays f starts at the atomic number and falls with sin θ/λ, and for neutrons it's a fixed length, which doesn't grow with the atomic number. Both come from standard tables for neutral, natural atoms. The wavelength is set to λ = 1.5406 Å (copper Kα₁) throughout.

Polymorph F1's values are those of ordering S1 (P1, 40 atoms) alone. It stands for 100% of the weight at 300 K, which is its own and that of any other orderings that weren't calculated and are assigned to it. It is periodic, so disorder among the sites isn't included.

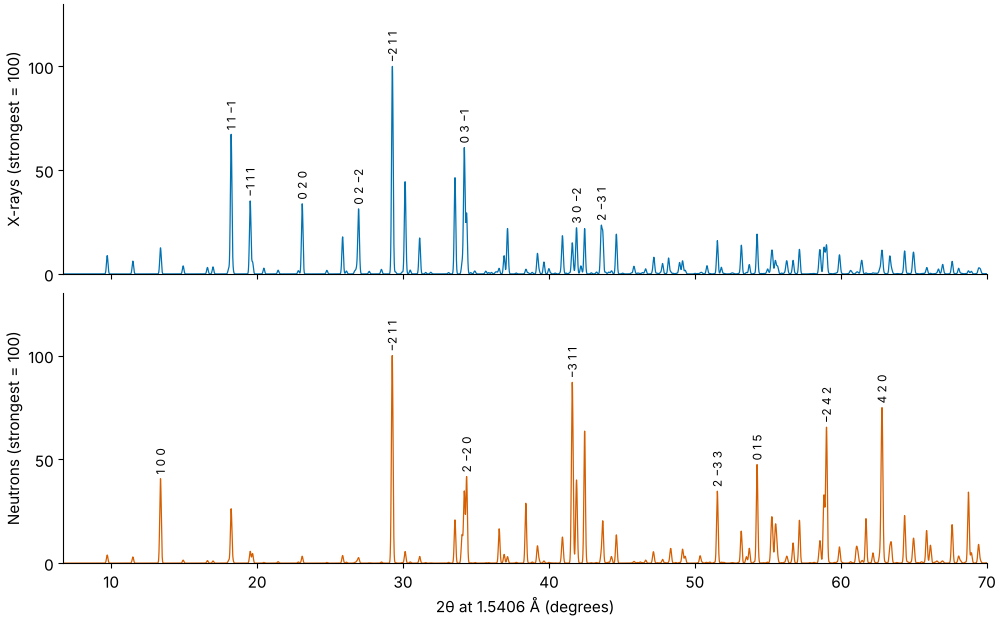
The calculated powder pattern of F1, for X-rays (top) and neutrons (bottom). Lines are given a full width of 0.12°, and some strong peaks are labelled, in the conventional cell of F1, by the reflection that adds the most at their top.

## Polymorph F1

DFT's static cell, in P1, has a = 6.730, b = 7.863 and c = 9.422 Å, with α = 101.7°, β = 100.6° and γ = 92.0°. The thermal strain comes from the learned potential's phonons in twelve strained cells. To first order it is the elastic compliance times Σ E·γ/V, where E is a mode's energy with its zero-point part, γ its Grüneisen tensor and V the volume. At 300 K that gives 0.29%, 0.25% and 0.37% along a, b and c. The cell then has a = 6.749, b = 7.882 and c = 9.457 Å, with α = 101.7°, β = 100.6° and γ = 92.1°, which is 0.9% larger in volume. The fractional coordinates are left as DFT's.

### Thermal motion

An atom of mass m has U = Σ E·e·e*/(m·ω²), averaged over the mesh's wave vectors and summed over the branches, where E is a mode's energy with its zero-point part and e the atom's part of its eigenvector. These come from the learned potential's harmonic phonons, on a mesh of 8×8×6. A finite mesh misses a little of the longest waves' motion. At 300 K the distinct sites have the following, in Å², with B = 8π²U for the mean.

| Element and Wyckoff letter | x | y | z | Least U | Middle | Greatest | Mean U | B |
| --- | --- | --- | --- | --- | --- | --- | --- | --- |
| O a | 0.1875 | 0.8185 | 0.7243 | 0.0042 | 0.0059 | 0.0111 | 0.0070 | 0.56 |
| O a | 0.1096 | 0.1128 | 0.9262 | 0.0039 | 0.0055 | 0.0190 | 0.0095 | 0.75 |
| O a | 0.1357 | 0.5071 | 0.8764 | 0.0039 | 0.0069 | 0.0095 | 0.0068 | 0.54 |
| O a | 0.4854 | 0.3318 | 0.0364 | 0.0037 | 0.0049 | 0.0055 | 0.0047 | 0.37 |
| O a | 0.6194 | 0.9897 | 0.8596 | 0.0040 | 0.0062 | 0.0091 | 0.0064 | 0.51 |
| O a | 0.3008 | 0.1791 | 0.6969 | 0.0037 | 0.0052 | 0.0055 | 0.0048 | 0.38 |
| O a | 0.7006 | 0.8215 | 0.3053 | 0.0037 | 0.0050 | 0.0057 | 0.0048 | 0.38 |
| O a | 0.3752 | 0.9961 | 0.1276 | 0.0039 | 0.0069 | 0.0099 | 0.0069 | 0.55 |
| O a | 0.5072 | 0.6782 | 0.9655 | 0.0038 | 0.0050 | 0.0055 | 0.0048 | 0.38 |
| O a | 0.8699 | 0.5232 | 0.1378 | 0.0039 | 0.0062 | 0.0097 | 0.0066 | 0.52 |
| O a | 0.9039 | 0.8877 | 0.0723 | 0.0042 | 0.0061 | 0.0126 | 0.0076 | 0.60 |
| O a | 0.8257 | 0.1730 | 0.2935 | 0.0043 | 0.0055 | 0.0076 | 0.0058 | 0.46 |
| O a | 0.1817 | 0.3229 | 0.2077 | 0.0039 | 0.0057 | 0.0071 | 0.0056 | 0.44 |
| O a | 0.1234 | 0.6049 | 0.4284 | 0.0042 | 0.0058 | 0.0074 | 0.0058 | 0.46 |
| O a | 0.1305 | 0.9731 | 0.3705 | 0.0039 | 0.0061 | 0.0093 | 0.0064 | 0.51 |
| O a | 0.4866 | 0.8353 | 0.5379 | 0.0037 | 0.0053 | 0.0055 | 0.0048 | 0.38 |
| O a | 0.6094 | 0.4840 | 0.3587 | 0.0040 | 0.0062 | 0.0097 | 0.0066 | 0.52 |
| O a | 0.2890 | 0.6795 | 0.1804 | 0.0037 | 0.0050 | 0.0054 | 0.0047 | 0.37 |
| O a | 0.7093 | 0.3273 | 0.8113 | 0.0037 | 0.0052 | 0.0055 | 0.0048 | 0.38 |
| O a | 0.3941 | 0.5110 | 0.6427 | 0.0039 | 0.0059 | 0.0096 | 0.0065 | 0.51 |
| O a | 0.5154 | 0.1634 | 0.4609 | 0.0036 | 0.0051 | 0.0055 | 0.0047 | 0.37 |
| O a | 0.8787 | 0.0212 | 0.6325 | 0.0040 | 0.0062 | 0.0091 | 0.0064 | 0.51 |
| O a | 0.8887 | 0.3969 | 0.5768 | 0.0038 | 0.0056 | 0.0072 | 0.0055 | 0.44 |
| O a | 0.8137 | 0.6789 | 0.7865 | 0.0040 | 0.0058 | 0.0167 | 0.0088 | 0.70 |
| Al a | 0.3052 | 0.1925 | 0.0792 | 0.0034 | 0.0039 | 0.0046 | 0.0040 | 0.31 |
| Al a | 0.1220 | 0.0385 | 0.7413 | 0.0033 | 0.0039 | 0.0045 | 0.0039 | 0.31 |
| Al a | 0.8891 | 0.9507 | 0.2610 | 0.0034 | 0.0041 | 0.0049 | 0.0041 | 0.33 |
| Al a | 0.7017 | 0.8044 | 0.9206 | 0.0034 | 0.0040 | 0.0048 | 0.0040 | 0.32 |
| Al a | 0.3110 | 0.6996 | 0.5887 | 0.0033 | 0.0042 | 0.0048 | 0.0041 | 0.33 |
| Al a | 0.1178 | 0.5444 | 0.2362 | 0.0033 | 0.0042 | 0.0046 | 0.0040 | 0.32 |
| Al a | 0.8903 | 0.4656 | 0.7685 | 0.0034 | 0.0039 | 0.0047 | 0.0040 | 0.32 |
| Al a | 0.6972 | 0.3005 | 0.4199 | 0.0033 | 0.0042 | 0.0044 | 0.0040 | 0.31 |
| Sc a | 0.4100 | 0.4246 | 0.8310 | 0.0033 | 0.0041 | 0.0051 | 0.0042 | 0.33 |
| Sc a | 0.5906 | 0.5773 | 0.1718 | 0.0033 | 0.0038 | 0.0048 | 0.0039 | 0.31 |
| Sc a | 0.2125 | 0.7735 | 0.9775 | 0.0061 | 0.0067 | 0.0109 | 0.0079 | 0.62 |
| Sc a | 0.4069 | 0.9189 | 0.3272 | 0.0033 | 0.0040 | 0.0050 | 0.0041 | 0.32 |
| Sc a | 0.5982 | 0.0819 | 0.6722 | 0.0034 | 0.0037 | 0.0047 | 0.0040 | 0.31 |
| Ce a | 0.8209 | 0.2162 | 0.0344 | 0.0034 | 0.0037 | 0.0052 | 0.0041 | 0.32 |
| Ce a | 0.8187 | 0.7166 | 0.5362 | 0.0035 | 0.0037 | 0.0058 | 0.0043 | 0.34 |
| Ce a | 0.1834 | 0.2832 | 0.4675 | 0.0034 | 0.0035 | 0.0057 | 0.0042 | 0.33 |

| T (K) | Mean U of O | Mean U of Al | Mean U of Sc | Mean U of Ce |
| --- | --- | --- | --- | --- |
| 0 | 0.0030 | 0.0018 | 0.0017 | 0.0010 |
| 100 | 0.0034 | 0.0022 | 0.0022 | 0.0016 |
| 200 | 0.0046 | 0.0030 | 0.0034 | 0.0029 |
| 300 | 0.0061 | 0.0040 | 0.0048 | 0.0042 |
| 400 | 0.0077 | 0.0051 | 0.0062 | 0.0056 |
| 600 | 0.0111 | 0.0074 | 0.0092 | 0.0083 |
| 900 | 0.0163 | 0.0109 | 0.0137 | 0.0124 |

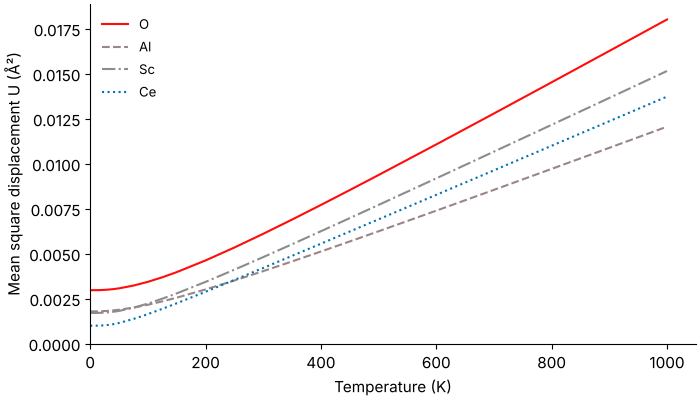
The harmonic mean square displacement along one direction in F1, averaged over directions and over each element's atoms. What remains at 0 K is zero-point motion.

### The strongest X-ray line, worked through

For 1 1 −1, d = 4.8645 Å, so 2θ = 18.22° and sin θ/λ = 0.1028 per Å. Each element's sum is over its atoms in the calculated cell of 40, and holds their phases and thermal factors.

| Element | f (electrons) | Sum, real part | Imaginary part |
| --- | --- | --- | --- |
| O | 7.21 | −0.756 | 0.000 |
| Al | 11.16 | −6.976 | −0.082 |
| Sc | 18.25 | 4.973 | 0.092 |
| Ce | 52.84 | 2.986 | 0.006 |

Adding f times each sum gives |F| = 165.3 electrons. The line's strength is |F|² times the number of equivalent reflections, 2, times the Lorentz and polarisation factor (1 + cos²2θ)/(sin²θ·cos θ) = 76.8. Neutrons have the same form without the factor 1 + cos²2θ.

### Lines

From 2θ = 3.1° to 70°, 214 distinct reflections reach 1% of the strongest for X-rays or for neutrons. These are the 150 strongest. Reflections that overlap are listed apart.

| h k l | d (Å) | 2θ (°) | Equivalents | X-ray F (electrons) | X-ray strength (strongest = 100) | Neutron F (fm) | Neutron strength (strongest = 100) |
| --- | --- | --- | --- | --- | --- | --- | --- |
| 0 0 1 | 9.0813 | 9.73 | 2 | 31.7 | 13.2 | 9.8 | 6.1 |
| 0 1 0 | 7.6953 | 11.49 | 2 | 31.4 | 9.2 | 10.1 | 4.7 |
| 1 0 0 | 6.6145 | 13.38 | 2 | 37.1 | 9.5 | 31.2 | 33.0 |
| 0 1 −1 | 6.6071 | 13.39 | 2 | 37.2 | 9.5 | 30.6 | 31.7 |
| 1 0 −1 | 5.9270 | 14.94 | 2 | 32.4 | 5.8 | 9.2 | 2.3 |
| 0 1 1 | 5.3363 | 16.60 | 2 | 32.4 | 4.7 | 9.3 | 1.9 |
| 1 −1 0 | 5.2177 | 16.98 | 2 | 34.6 | 5.1 | 8.8 | 1.6 |
| 1 0 1 | 4.9090 | 18.06 | 2 | 32.0 | 3.8 | 10.6 | 2.1 |
| 1 1 −1 | 4.8645 | 18.22 | 2 | 165.3 | 100.0 | 47.1 | 41.0 |
| 1 1 0 | 4.8363 | 18.33 | 2 | 31.0 | 3.5 | 10.8 | 2.1 |
| −1 1 1 | 4.5433 | 19.52 | 2 | 91.5 | 26.6 | 16.5 | 4.4 |
| 0 0 2 | 4.5407 | 19.53 | 2 | 90.8 | 26.2 | 16.9 | 4.6 |
| 1 −1 1 | 4.5052 | 19.69 | 2 | 52.0 | 8.4 | 21.4 | 7.2 |
| 0 1 −2 | 4.3364 | 20.46 | 2 | 37.9 | 4.1 | 6.0 | 0.5 |
| 1 1 1 | 3.8490 | 23.09 | 2 | 103.7 | 24.1 | 12.6 | 1.8 |
| 0 2 0 | 3.8477 | 23.10 | 2 | 104.3 | 24.4 | 12.6 | 1.8 |
| 1 −2 0 | 3.4425 | 25.86 | 2 | 83.2 | 12.2 | 16.3 | 2.5 |
| 1 0 2 | 3.4424 | 25.86 | 2 | 84.0 | 12.5 | 16.5 | 2.5 |
| 2 0 0 | 3.3073 | 26.94 | 2 | 121.4 | 23.9 | 15.9 | 2.2 |
| 0 2 −2 | 3.3035 | 26.97 | 2 | 120.5 | 23.5 | 15.2 | 2.0 |
| 2 1 −1 | 3.0525 | 29.23 | 2 | 64.7 | 5.7 | 70.1 | 36.4 |
| 1 2 −2 | 3.0503 | 29.26 | 2 | 62.9 | 5.4 | 68.5 | 34.7 |
| −2 1 1 | 3.0501 | 29.26 | 2 | 230.9 | 72.5 | 80.6 | 48.0 |
| 0 1 −3 | 3.0471 | 29.29 | 2 | 232.2 | 73.2 | 81.5 | 49.0 |
| 2 0 −2 | 2.9635 | 30.13 | 2 | 162.2 | 33.6 | 25.4 | 4.5 |
| 1 1 −3 | 2.9614 | 30.15 | 2 | 161.7 | 33.3 | 24.7 | 4.3 |
| 2 −1 1 | 2.8707 | 31.13 | 2 | 105.2 | 13.2 | 19.9 | 2.6 |
| 1 −2 2 | 2.8689 | 31.15 | 2 | 105.3 | 13.2 | 19.7 | 2.6 |
| 0 2 2 | 2.6682 | 33.56 | 2 | 260.2 | 68.5 | 75.4 | 32.5 |
| −1 2 2 | 2.6328 | 34.03 | 2 | 41.6 | 1.7 | 36.3 | 7.4 |
| 0 1 3 | 2.6322 | 34.03 | 2 | 42.8 | 1.8 | 35.5 | 7.0 |
| −1 1 3 | 2.6295 | 34.07 | 2 | 72.2 | 5.1 | 38.1 | 8.1 |
| 2 1 1 | 2.6208 | 34.19 | 2 | 218.6 | 46.5 | 70.4 | 27.4 |
| 0 3 −1 | 2.6190 | 34.21 | 2 | 218.4 | 46.3 | 71.0 | 27.8 |
| 2 −2 0 | 2.6088 | 34.35 | 2 | 151.2 | 22.0 | 78.0 | 33.3 |
| 1 −1 3 | 2.6074 | 34.37 | 2 | 150.3 | 21.7 | 77.6 | 33.0 |
| 2 0 2 | 2.4545 | 36.58 | 2 | 34.2 | 1.0 | 52.0 | 13.2 |
| 1 −3 1 | 2.4534 | 36.60 | 2 | 34.6 | 1.0 | 51.7 | 13.1 |
| 2 2 −2 | 2.4322 | 36.93 | 2 | 126.4 | 13.1 | 37.2 | 6.6 |
| 2 2 0 | 2.4181 | 37.15 | 2 | 142.5 | 16.5 | 22.9 | 2.5 |
| 1 3 −1 | 2.4171 | 37.17 | 2 | 143.4 | 16.6 | 23.1 | 2.5 |
| 1 2 2 | 2.3416 | 38.41 | 2 | 41.2 | 1.3 | 70.8 | 22.4 |
| 0 3 1 | 2.3413 | 38.42 | 2 | 42.9 | 1.4 | 71.8 | 23.0 |
| −1 3 1 | 2.2958 | 39.21 | 2 | 100.7 | 7.3 | 38.5 | 6.4 |
| 1 1 3 | 2.2957 | 39.21 | 2 | 100.1 | 7.2 | 38.8 | 6.5 |
| −2 2 2 | 2.2716 | 39.64 | 2 | 79.9 | 4.5 | 13.7 | 0.8 |
| 0 0 4 | 2.2703 | 39.67 | 2 | 78.6 | 4.3 | 14.6 | 0.9 |
| 2 −2 2 | 2.2526 | 39.99 | 2 | 74.2 | 3.8 | 11.7 | 0.6 |
| 3 0 0 | 2.2048 | 40.90 | 2 | 152.7 | 15.3 | 52.0 | 10.8 |
| 0 3 −3 | 2.2024 | 40.95 | 2 | 153.9 | 15.5 | 53.2 | 11.3 |
| −3 1 1 | 2.1706 | 41.57 | 2 | 141.0 | 12.5 | 141.0 | 77.0 |
| 0 2 −4 | 2.1682 | 41.62 | 2 | 140.2 | 12.4 | 140.4 | 76.2 |
| 3 0 −2 | 2.1561 | 41.87 | 2 | 170.3 | 18.0 | 94.1 | 33.9 |
| 1 2 −4 | 2.1540 | 41.91 | 2 | 171.6 | 18.3 | 95.6 | 34.9 |
| 3 1 −1 | 2.1413 | 42.17 | 2 | 71.9 | 3.2 | 1.2 | 0.0 |
| 1 3 −3 | 2.1393 | 42.21 | 2 | 71.5 | 3.1 | 1.3 | 0.0 |
| 1 3 1 | 2.1280 | 42.44 | 2 | 232.5 | 32.6 | 163.6 | 100.0 |
| 2 −3 1 | 2.0753 | 43.58 | 2 | 164.1 | 15.3 | 30.1 | 3.2 |
| 2 −1 3 | 2.0752 | 43.58 | 2 | 163.1 | 15.1 | 29.0 | 3.0 |
| 2 0 −4 | 2.0703 | 43.69 | 2 | 221.5 | 27.7 | 94.0 | 31.4 |
| −2 3 1 | 2.0297 | 44.61 | 2 | 163.1 | 14.3 | 56.1 | 10.8 |
| 1 0 4 | 2.0289 | 44.63 | 2 | 163.7 | 14.4 | 56.4 | 10.9 |
| 3 −2 0 | 1.9796 | 45.80 | 2 | 75.1 | 2.9 | 14.7 | 0.7 |
| 1 −2 4 | 1.9779 | 45.84 | 2 | 76.0 | 2.9 | 14.0 | 0.6 |
| 3 1 1 | 1.9266 | 47.13 | 2 | 62.7 | 1.9 | 38.1 | 4.5 |
| 0 4 −2 | 1.9250 | 47.18 | 2 | 63.4 | 1.9 | 37.3 | 4.3 |
| 2 2 2 | 1.9245 | 47.19 | 2 | 99.5 | 4.7 | 11.0 | 0.4 |
| 0 4 0 | 1.9238 | 47.21 | 2 | 99.3 | 4.7 | 9.9 | 0.3 |
| 3 2 −2 | 1.9024 | 47.77 | 2 | 91.2 | 3.8 | 21.6 | 1.4 |
| 2 3 −3 | 1.9015 | 47.79 | 2 | 91.2 | 3.8 | 22.5 | 1.5 |
| 2 1 3 | 1.8869 | 48.19 | 2 | 112.5 | 5.7 | 8.4 | 0.2 |
| 1 −4 0 | 1.8865 | 48.20 | 2 | 112.7 | 5.7 | 8.9 | 0.2 |
| −3 1 3 | 1.8819 | 48.32 | 2 | 41.8 | 0.8 | 42.4 | 5.4 |
| 1 1 −5 | 1.8805 | 48.36 | 2 | 40.8 | 0.7 | 44.1 | 5.8 |
| −3 2 2 | 1.8601 | 48.93 | 2 | 97.9 | 4.2 | 8.7 | 0.2 |
| 0 1 −5 | 1.8585 | 48.97 | 2 | 99.6 | 4.3 | 8.1 | 0.2 |
| 3 2 0 | 1.8527 | 49.13 | 2 | 108.2 | 5.1 | 43.6 | 5.5 |
| 1 4 −2 | 1.8515 | 49.17 | 2 | 107.7 | 5.0 | 44.5 | 5.8 |
| −1 3 3 | 1.7951 | 50.82 | 2 | 84.2 | 2.8 | 4.8 | 0.1 |
| 3 −2 2 | 1.7723 | 51.52 | 2 | 177.4 | 12.2 | 101.9 | 27.9 |
| 2 −3 3 | 1.7716 | 51.55 | 2 | 177.8 | 12.3 | 102.0 | 27.9 |
| 2 −4 0 | 1.7213 | 53.17 | 2 | 100.7 | 3.7 | 64.3 | 10.5 |
| 2 0 4 | 1.7212 | 53.17 | 2 | 101.9 | 3.8 | 64.2 | 10.5 |
| −2 2 4 | 1.7209 | 53.18 | 2 | 136.1 | 6.7 | 25.4 | 1.6 |
| −1 1 5 | 1.7205 | 53.19 | 2 | 135.6 | 6.6 | 25.3 | 1.6 |
| 3 −3 1 | 1.7051 | 53.71 | 2 | 98.5 | 3.4 | 47.7 | 5.7 |
| 2 −2 4 | 1.7044 | 53.74 | 2 | 99.3 | 3.5 | 48.3 | 5.8 |
| −2 3 3 | 1.6895 | 54.25 | 2 | 203.8 | 14.3 | 122.9 | 37.3 |
| 0 1 5 | 1.6890 | 54.27 | 2 | 206.7 | 14.7 | 125.3 | 38.7 |
| 4 0 −2 | 1.6619 | 55.23 | 2 | 150.3 | 7.5 | 84.7 | 17.2 |
| −4 1 1 | 1.6604 | 55.28 | 2 | 76.1 | 1.9 | 48.3 | 5.6 |
| 1 3 −5 | 1.6601 | 55.29 | 2 | 148.5 | 7.3 | 82.9 | 16.4 |
| 0 3 −5 | 1.6585 | 55.35 | 2 | 78.0 | 2.0 | 46.1 | 5.1 |
| −1 4 2 | 1.6545 | 55.49 | 2 | 98.8 | 3.2 | 52.6 | 6.6 |
| 1 2 4 | 1.6545 | 55.50 | 2 | 100.0 | 3.3 | 52.3 | 6.5 |
| 4 0 0 | 1.6536 | 55.53 | 2 | 94.1 | 2.9 | 74.7 | 13.3 |
| 0 4 −4 | 1.6518 | 55.60 | 2 | 94.2 | 2.9 | 76.0 | 13.7 |
| 4 1 −1 | 1.6339 | 56.26 | 2 | 133.2 | 5.6 | 35.7 | 3.0 |
| 1 4 −4 | 1.6322 | 56.32 | 2 | 135.8 | 5.9 | 38.4 | 3.4 |
| 3 3 −3 | 1.6215 | 56.73 | 2 | 176.0 | 9.7 | 81.2 | 15.2 |
| 2 4 0 | 1.6102 | 57.16 | 2 | 237.3 | 17.3 | 118.8 | 32.1 |
| 4 −1 1 | 1.5760 | 58.52 | 2 | 175.1 | 8.9 | 59.2 | 7.7 |
| 1 −4 4 | 1.5745 | 58.58 | 2 | 175.8 | 9.0 | 59.5 | 7.7 |
| 3 1 −5 | 1.5684 | 58.83 | 2 | 228.1 | 15.0 | 142.4 | 44.1 |
| 4 1 −3 | 1.5670 | 58.89 | 2 | 134.5 | 5.2 | 69.2 | 10.4 |
| 2 3 −5 | 1.5658 | 58.94 | 2 | 136.2 | 5.3 | 72.0 | 11.2 |
| −2 4 2 | 1.5640 | 59.01 | 2 | 179.1 | 9.2 | 152.2 | 50.1 |
| 1 1 5 | 1.5637 | 59.03 | 2 | 177.1 | 8.9 | 151.6 | 49.7 |
| −4 1 3 | 1.5434 | 59.88 | 2 | 103.2 | 2.9 | 10.0 | 0.2 |
| −3 2 4 | 1.5433 | 59.88 | 2 | 128.2 | 4.5 | 53.5 | 6.0 |
| 1 0 −6 | 1.5425 | 59.92 | 2 | 130.4 | 4.7 | 55.6 | 6.5 |
| 1 2 −6 | 1.5419 | 59.94 | 2 | 105.5 | 3.1 | 7.9 | 0.1 |
| 3 3 1 | 1.5166 | 61.05 | 2 | 30.5 | 0.2 | 48.1 | 4.8 |
| 1 5 −1 | 1.5159 | 61.08 | 2 | 30.7 | 0.2 | 49.8 | 5.1 |
| −3 3 3 | 1.5144 | 61.15 | 2 | 43.6 | 0.5 | 43.9 | 3.9 |
| 0 0 6 | 1.5136 | 61.19 | 2 | 41.0 | 0.4 | 42.0 | 3.6 |
| 4 1 1 | 1.5094 | 61.37 | 2 | 117.0 | 3.6 | 9.5 | 0.2 |
| 0 5 −3 | 1.5080 | 61.43 | 2 | 116.3 | 3.5 | 7.2 | 0.1 |
| 3 −3 3 | 1.5017 | 61.72 | 2 | 46.6 | 0.6 | 128.5 | 33.4 |
| −3 1 5 | 1.4916 | 62.19 | 2 | 38.9 | 0.4 | 43.9 | 3.9 |
| 2 0 −6 | 1.4911 | 62.21 | 2 | 38.1 | 0.4 | 45.0 | 4.0 |
| 4 0 −4 | 1.4817 | 62.65 | 2 | 86.9 | 1.9 | 41.7 | 3.4 |
| 2 2 −6 | 1.4807 | 62.69 | 2 | 85.9 | 1.8 | 40.5 | 3.2 |
| 4 2 0 | 1.4787 | 62.79 | 2 | 199.9 | 9.9 | 188.2 | 69.8 |
| 1 5 −3 | 1.4775 | 62.85 | 2 | 199.6 | 9.9 | 186.6 | 68.5 |
| 2 3 3 | 1.4671 | 63.35 | 2 | 160.8 | 6.3 | 51.5 | 5.2 |
| 0 5 1 | 1.4668 | 63.36 | 2 | 160.4 | 6.3 | 53.1 | 5.5 |
| 2 2 4 | 1.4649 | 63.45 | 2 | 76.7 | 1.4 | 60.5 | 7.1 |
| −1 5 1 | 1.4647 | 63.46 | 2 | 78.0 | 1.5 | 60.2 | 7.0 |
| 3 0 4 | 1.4465 | 64.35 | 2 | 161.7 | 6.2 | 87.9 | 14.7 |
| 2 −5 1 | 1.4462 | 64.37 | 2 | 162.3 | 6.2 | 87.7 | 14.6 |
| 3 −4 2 | 1.4456 | 64.40 | 2 | 104.5 | 2.6 | 47.3 | 4.3 |
| 3 −2 4 | 1.4456 | 64.40 | 2 | 104.6 | 2.6 | 48.2 | 4.4 |
| −4 3 1 | 1.4345 | 64.95 | 2 | 184.7 | 7.9 | 74.7 | 10.5 |
| 1 −2 6 | 1.4333 | 65.02 | 2 | 184.8 | 7.9 | 74.8 | 10.5 |
| −3 4 2 | 1.4170 | 65.86 | 2 | 28.2 | 0.2 | 84.2 | 13.0 |
| 1 0 6 | 1.4164 | 65.89 | 2 | 29.9 | 0.2 | 82.1 | 12.4 |
| 4 −3 1 | 1.4122 | 66.11 | 2 | 28.5 | 0.2 | 64.1 | 7.5 |
| 2 −3 5 | 1.4113 | 66.16 | 2 | 28.9 | 0.2 | 64.2 | 7.5 |
| −2 5 1 | 1.3960 | 66.98 | 2 | 119.0 | 3.1 | 16.0 | 0.5 |
| 2 1 5 | 1.3960 | 66.98 | 2 | 119.5 | 3.1 | 17.1 | 0.5 |
| 4 3 −1 | 1.3847 | 67.60 | 2 | 151.8 | 4.9 | 93.9 | 15.6 |
| 2 5 −3 | 1.3839 | 67.65 | 2 | 152.7 | 4.9 | 96.3 | 16.4 |
| −1 3 5 | 1.3763 | 68.07 | 2 | 133.7 | 3.7 | 52.6 | 4.9 |
| 4 1 −5 | 1.3647 | 68.73 | 2 | 76.8 | 1.2 | 128.6 | 28.7 |
| 3 2 −6 | 1.3642 | 68.75 | 2 | 73.2 | 1.1 | 124.6 | 26.9 |
| 4 −1 3 | 1.3614 | 68.92 | 2 | 69.9 | 1.0 | 49.5 | 4.2 |
| 2 −5 3 | 1.3607 | 68.96 | 2 | 71.1 | 1.0 | 50.1 | 4.3 |
| −1 4 4 | 1.3526 | 69.43 | 2 | 91.8 | 1.7 | 63.1 | 6.8 |
| 0 3 5 | 1.3525 | 69.44 | 2 | 93.7 | 1.8 | 63.0 | 6.8 |

## Limits

Texture, absorption, anomalous scattering and diffuse scattering are left out. Each ordering is periodic, so lines that come only from its order would be weaker, broader or absent in a disordered sample. The neutron pattern is the nuclei's alone, with no magnetic lines. No separate long-range electric term is added to the phonons, so the splitting of longitudinal from transverse optical modes is missing at Γ and rough near it.
